# The vibrations of Eu3LuMg

Eu3LuMg is treated as an alloy, with no charges. These are the harmonic vibrations of its low states, in a learned interatomic potential.

## S1, at 0.0 meV/atom

Harmonic phonons, in a supercell of 180 atoms: the mean frequency is 2.51 THz and the highest 6.18 THz.
At the few wave vectors tested for instability, no mode lies below 0.3i THz.
The zero-point energy is 15.6 meV/atom. The vibrational free energy is -82.2 meV/atom at 300 K and -504.2 at 900 K, with entropies of 6.23 and 9.51 k per atom.

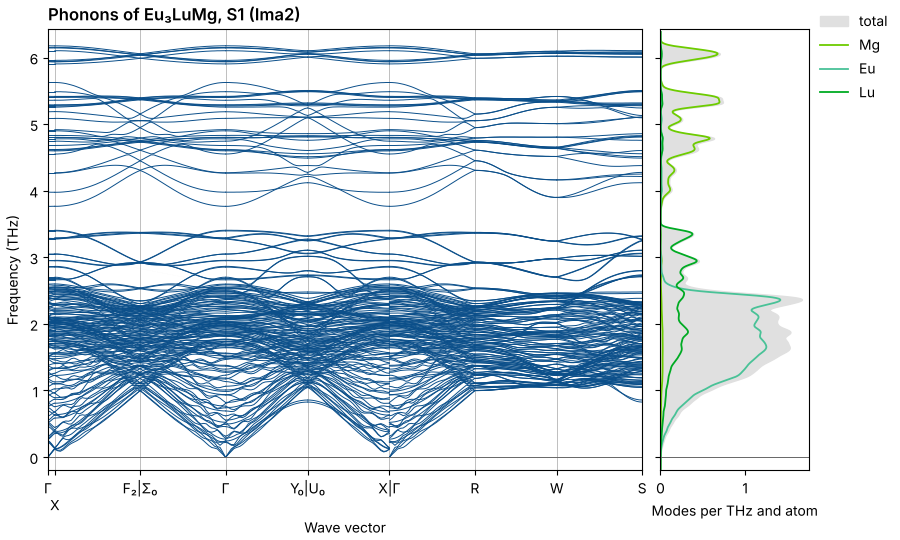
The phonon dispersion of S1, the lowest state, and its density of states by element, from finite displacements in a supercell of 960 atoms in the learned potential, with no splitting of longitudinal and transverse optical modes at Γ. No branch is imaginary. The top tenth of the frequency range, which ends near 6.2 THz, is 96% Mg by kinetic energy, and the lowest 15% of the modes are 85% Eu.

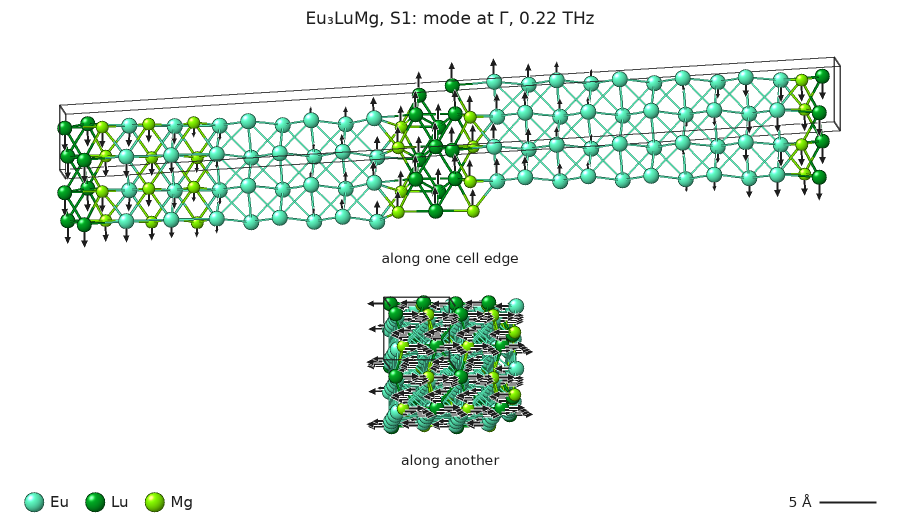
The lowest optical mode at Γ, in S1: 0.22 THz (7 cm⁻¹). By kinetic energy it is 48% Lu and 47% Eu. The arrows give the atoms' displacements, much enlarged and seen along two edges of the cell. Those under 15% of the largest are left out.

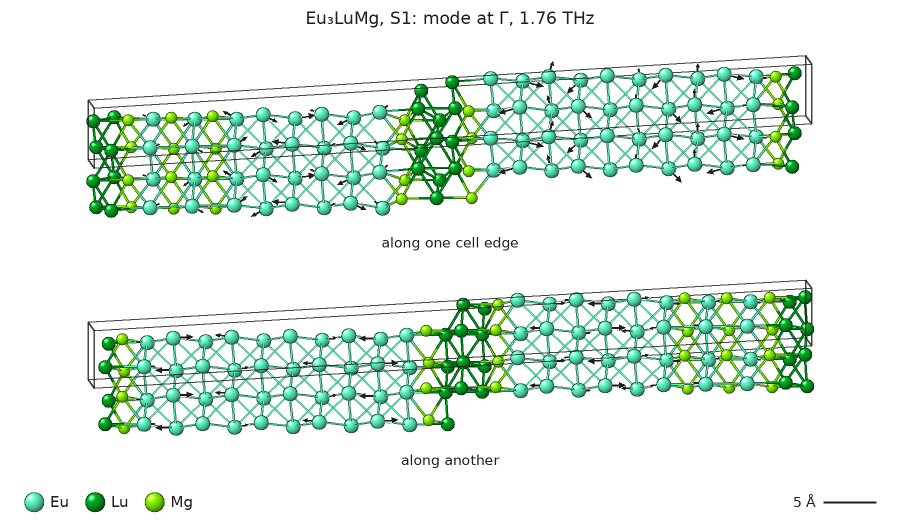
The mode at Γ in which Eu carries most of the motion, in S1: 1.76 THz (59 cm⁻¹). By kinetic energy it is 99% Eu. The arrows give the atoms' displacements, much enlarged and seen along two edges of the cell. Those under 15% of the largest are left out.

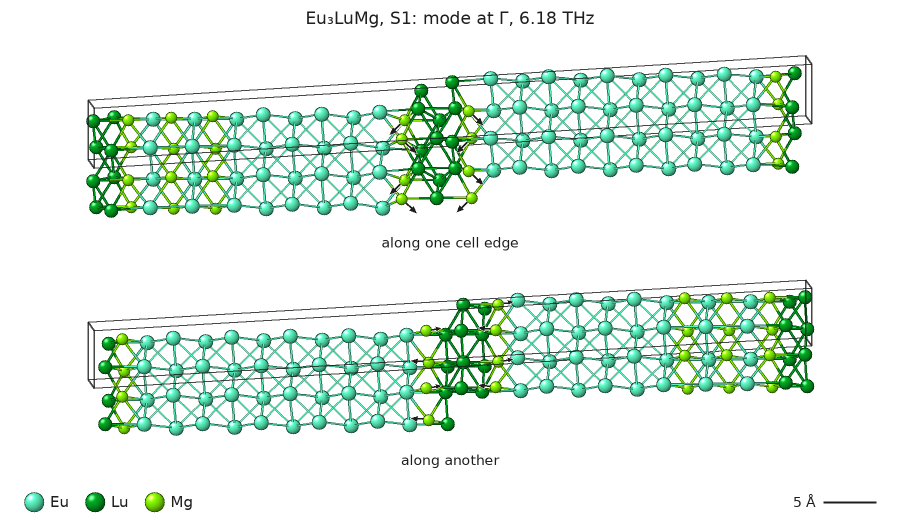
The highest mode at Γ, in S1: 6.18 THz (206 cm⁻¹). By kinetic energy it is 96% Mg. The arrows give the atoms' displacements, much enlarged and seen along two edges of the cell. Those under 15% of the largest are left out.

## S3, at +0.6 meV/atom

Harmonic phonons, in a supercell of 180 atoms: the mean frequency is 2.51 THz and the highest 6.18 THz.
At the few wave vectors tested for instability, no mode lies below 0.3i THz.
The zero-point energy is 15.6 meV/atom. The vibrational free energy is -82.3 meV/atom at 300 K and -504.4 at 900 K, with entropies of 6.24 and 9.51 k per atom.

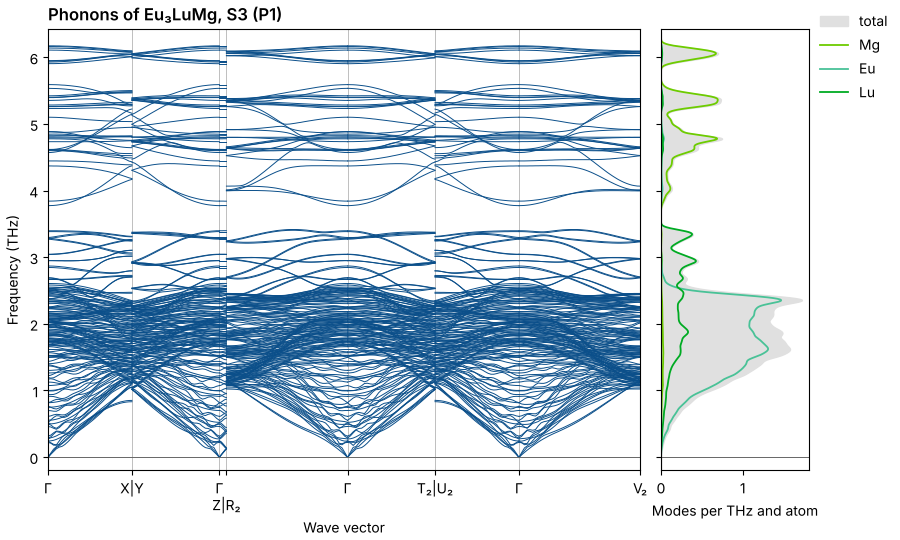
The phonon dispersion of S3, at +0.6 meV/atom, and its density of states by element, from finite displacements in a supercell of 960 atoms in the learned potential, with no splitting of longitudinal and transverse optical modes at Γ. No branch is imaginary. The top tenth of the frequency range, which ends near 6.2 THz, is 96% Mg by kinetic energy, and the lowest 15% of the modes are 85% Eu.

## S4, at +0.7 meV/atom

Harmonic phonons, in a supercell of 180 atoms: the mean frequency is 2.51 THz and the highest 6.17 THz.
At the few wave vectors tested for instability, no mode lies below 0.3i THz.
The zero-point energy is 15.6 meV/atom. The vibrational free energy is -82.3 meV/atom at 300 K and -504.4 at 900 K, with entropies of 6.24 and 9.51 k per atom.

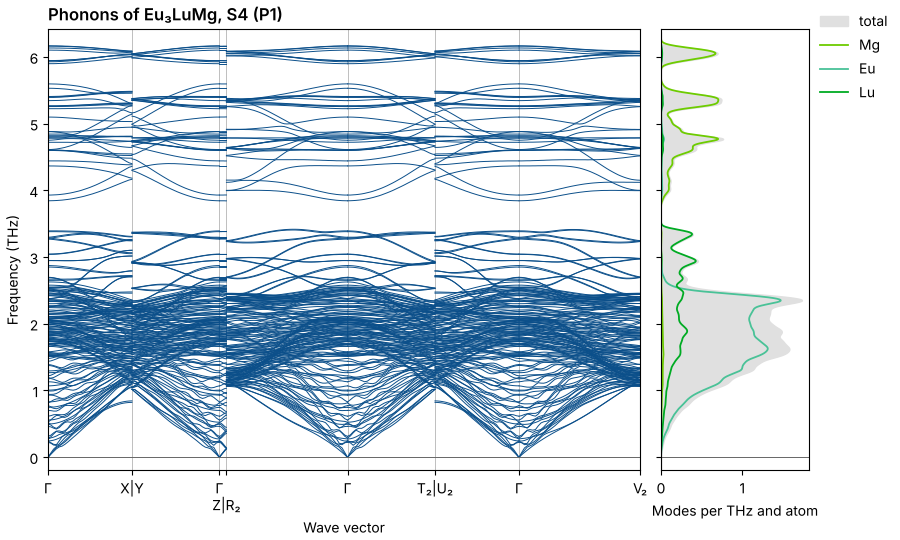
The phonon dispersion of S4, at +0.7 meV/atom, and its density of states by element, from finite displacements in a supercell of 960 atoms in the learned potential, with no splitting of longitudinal and transverse optical modes at Γ. No branch is imaginary. The top tenth of the frequency range, which ends near 6.2 THz, is 96% Mg by kinetic energy, and the lowest 15% of the modes are 85% Eu.
